# Charges and bonding: MgAlAt5, polymorph S5

The nominal charges in MgAlAt5 are Mg +2, Al +3 and At -1.

It is one ordered structure, in space group P1.

Bader's analysis divides space at the surfaces across which the electron density has no gradient, so that each nucleus has a basin. The basins were found in the density of all electrons, rebuilt from the projector-augmented waves, with the weights of Yu and Trinkle in critic2. The smooth valence density was then added up in them, since a grid can't resolve the cusps at the nuclei.

The cell has 28 atoms, and these vectors in Å, which fix the axes x, y and z and all fractional coordinates: a₁ = (7.3857, -0.0009, 0.0147); a₂ = (0.0043, 8.7315, 0.0020); a₃ = (1.2474, 2.2075, 17.8858). The density is that of r²SCAN+rVV10 in VASP at 600 eV, on a 3×2×1 mesh of k-points, and is tabulated on a grid of 128×150×320 points.

```
       N       E                     dE             d eps       ncg     rms          rms(c)
DAV:   1    -0.124631350190E+04   -0.12463E+04   -0.65452E+00  2336   0.126E+01    0.288E+00
DAV:   2    -0.124621174152E+04    0.10176E+00   -0.76347E-01  2944   0.478E+00    0.205E+00
DAV:   3    -0.124620628254E+04    0.54590E-02   -0.35857E-01  2816   0.221E+00    0.754E-01
DAV:   4    -0.124620302056E+04    0.32620E-02   -0.68479E-02  2728   0.147E+00    0.720E-01
DAV:   5    -0.124620432315E+04   -0.13026E-02   -0.11685E-02  2688   0.701E-01    0.460E-01
DAV:   6    -0.124620407376E+04    0.24939E-03   -0.34641E-03  2688   0.401E-01    0.330E-01
DAV:   7    -0.124620416569E+04   -0.91938E-04   -0.10202E-03  2808   0.322E-01    0.329E-01
DAV:   8    -0.124620403265E+04    0.13304E-03   -0.45231E-04  2648   0.272E-01    0.180E-01
DAV:   9    -0.124620403988E+04   -0.72300E-05   -0.77724E-05  2336   0.595E-02
   1 F= -.12462040E+04 E0= -.12462040E+04  d E =-.941940E-28
```

This is critic2's table, with the atoms in order of atomic number. Volumes are in bohr³, each of 0.14818 Å³. The last column has the valence electrons in each basin, and the columns cp, ncp and mult, which label the sites, aren't used. Nor are Pop and Lap, the sums of the whole density and its Laplacian, which the cusps spoil.

```
* Integrated atomic properties
# Integrable properties 1 to 4
# Id   cp   ncp   Name  Z   mult     Volume            Pop             Lap          electrons
  1    1    1      Mg   12  --   4.91967191E+01  1.03154733E+01  6.77993020E-02  3.98570599E-01
  2    2    2      Mg   12  --   4.93760912E+01  1.03184849E+01  2.00784166E-01  3.98003592E-01
  3    3    3      Mg   12  --   4.92097730E+01  1.05022314E+01 -2.69531244E-02  3.98311856E-01
  4    4    4      Mg   12  --   4.93820097E+01  1.03289941E+01  2.09723440E-02  3.98361737E-01
  5    5    5      Al   13  --   6.03507471E+01  1.08726130E+01  9.32176254E-01  1.03906708E+00
  6    6    6      Al   13  --   6.04051792E+01  1.09490389E+01  1.84806518E-01  1.03939077E+00
  7    7    7      Al   13  --   6.07294216E+01  1.09058191E+01 -3.52691167E-01  1.04203075E+00
  8    8    8      Al   13  --   6.06176682E+01  1.12146394E+01 -1.16478293E-01  1.04133933E+00
  9    9    9      At   85  --   3.68160527E+02  8.71501665E+01  2.61328701E-01  1.76380314E+01
  10   10   10     At   85  --   3.87697934E+02  8.19749669E+01 -2.61213696E-01  1.76513693E+01
  11   11   11     At   85  --   3.56290348E+02  8.39137721E+01 -3.14024304E+00  1.78042635E+01
  12   12   12     At   85  --   3.56244054E+02  8.09185888E+01 -3.17116842E-01  1.78033712E+01
  13   13   13     At   85  --   3.86686938E+02  7.94928258E+01  2.27843743E-01  1.76513060E+01
  14   14   14     At   85  --   3.57015077E+02  7.91347026E+01 -4.12279048E-01  1.78033902E+01
  15   15   15     At   85  --   3.68469772E+02  8.29505341E+01  5.61197015E-01  1.76379738E+01
  16   16   16     At   85  --   3.61464730E+02  8.38853468E+01  5.24007235E-01  1.76671551E+01
  17   17   17     At   85  --   3.86894611E+02  8.53625482E+01  1.65930882E+00  1.76507470E+01
  18   18   18     At   85  --   3.57534668E+02  8.33188707E+01 -7.84077179E-01  1.78042761E+01
  19   19   19     At   85  --   3.68367086E+02  8.25109927E+01 -7.94201973E-01  1.76379003E+01
  20   20   20     At   85  --   3.61026764E+02  7.98503412E+01 -1.86987501E-01  1.76665479E+01
  21   21   21     At   85  --   3.62435798E+02  8.20306080E+01 -1.30348715E-01  1.78016079E+01
  22   22   22     At   85  --   3.61930525E+02  1.26806377E+02  3.64518862E+00  1.78010521E+01
  23   23   23     At   85  --   3.59887374E+02  8.23575750E+01 -7.66649129E-01  1.76663480E+01
  24   24   24     At   85  --   3.62632834E+02  9.39566501E+01 -1.08443316E-01  1.78009209E+01
  25   25   25     At   85  --   3.68472310E+02  7.98915996E+01 -9.93526993E-01  1.76382300E+01
  26   26   26     At   85  --   3.88137047E+02  8.14010095E+01  7.93929291E-01  1.76512343E+01
  27   27   27     At   85  --   3.60921261E+02  8.36815074E+01  1.32254692E-01  1.76675075E+01
  28   28   28     At   85  --   3.62820346E+02  8.05149168E+01 -8.20386680E-01  1.78016937E+01
------------------------------------------------------------------------------------------------
  Sum                            7.78235762E+03  1.78651119E+03  5.41858780E-11  3.60000002E+02
```

critic2 took 21.0 s, reading the grids included, with 16 threads (AMD EPYC).

The basins hold 360.000 of the cell's 360 valence electrons, and fill 1153.23 of its 1153.23 Å³. An atom's charge is the valence count that the calculation gives it, less the electrons N in its basin. Its radius is that of a sphere of the basin's volume.

| Site | Atoms | Fractional position | Valence | N | Charge (e) | Volume (Å³) | Radius (Å) |
| --- | --- | --- | --- | --- | --- | --- | --- |
| Mg1 | 1 | 0.998 0.464 0.000 | 2 | 0.399 | +1.601 | 7.29 | 1.20 |
| Mg2 | 1 | 0.998 0.963 0.000 | 2 | 0.398 | +1.602 | 7.32 | 1.20 |
| Mg3 | 1 | 0.499 0.713 0.001 | 2 | 0.398 | +1.602 | 7.29 | 1.20 |
| Mg4 | 1 | 0.496 0.214 0.999 | 2 | 0.398 | +1.602 | 7.32 | 1.20 |
| Al1 | 1 | 0.261 0.382 0.364 | 3 | 1.039 | +1.961 | 8.94 | 1.29 |
| Al2 | 1 | 0.740 0.544 0.637 | 3 | 1.039 | +1.961 | 8.95 | 1.29 |
| Al3 | 1 | 0.761 0.115 0.364 | 3 | 1.042 | +1.958 | 9.00 | 1.29 |
| Al4 | 1 | 0.241 0.813 0.637 | 3 | 1.041 | +1.959 | 8.98 | 1.29 |
| At1 | 1 | 0.247 0.327 0.506 | 17 | 17.638 | -0.638 | 54.56 | 2.35 |
| At2 | 1 | 0.127 0.636 0.299 | 17 | 17.651 | -0.651 | 57.45 | 2.39 |
| At3 | 1 | 0.681 0.490 0.903 | 17 | 17.804 | -0.804 | 52.80 | 2.33 |
| At4 | 1 | 0.181 0.737 0.904 | 17 | 17.803 | -0.803 | 52.79 | 2.33 |
| At5 | 1 | 0.872 0.291 0.702 | 17 | 17.651 | -0.651 | 57.30 | 2.39 |
| At6 | 1 | 0.815 0.190 0.095 | 17 | 17.803 | -0.803 | 52.90 | 2.33 |
| At7 | 1 | 0.752 0.600 0.495 | 17 | 17.638 | -0.638 | 54.60 | 2.35 |
| At8 | 1 | 0.114 0.142 0.300 | 17 | 17.667 | -0.667 | 53.56 | 2.34 |
| At9 | 1 | 0.374 0.033 0.702 | 17 | 17.651 | -0.651 | 57.33 | 2.39 |
| At10 | 1 | 0.315 0.438 0.097 | 17 | 17.804 | -0.804 | 52.98 | 2.33 |
| At11 | 1 | 0.748 0.097 0.506 | 17 | 17.638 | -0.638 | 54.59 | 2.35 |
| At12 | 1 | 0.614 0.389 0.301 | 17 | 17.666 | -0.666 | 53.50 | 2.34 |
| At13 | 1 | 0.181 0.238 0.902 | 17 | 17.802 | -0.802 | 53.71 | 2.34 |
| At14 | 1 | 0.681 0.987 0.903 | 17 | 17.801 | -0.801 | 53.63 | 2.34 |
| At15 | 1 | 0.386 0.539 0.701 | 17 | 17.666 | -0.666 | 53.33 | 2.34 |
| At16 | 1 | 0.314 0.939 0.097 | 17 | 17.801 | -0.801 | 53.74 | 2.34 |
| At17 | 1 | 0.253 0.829 0.495 | 17 | 17.638 | -0.638 | 54.60 | 2.35 |
| At18 | 1 | 0.627 0.897 0.297 | 17 | 17.651 | -0.651 | 57.52 | 2.39 |
| At19 | 1 | 0.888 0.785 0.701 | 17 | 17.668 | -0.668 | 53.48 | 2.34 |
| At20 | 1 | 0.814 0.689 0.098 | 17 | 17.802 | -0.802 | 53.76 | 2.34 |

For an error bar the charges were found again in r²SCAN with lighter settings: 500 eV, a 2×2×1 mesh, a grid of 108×120×250 points and no rVV10.

```
* Integrated atomic properties
# Integrable properties 1 to 4
# Id   cp   ncp   Name  Z   mult     Volume            Pop             Lap          electrons
  1    1    1      Mg   12  --   4.93690393E+01  1.03621253E+01 -1.70519796E-02  3.99076274E-01
  2    2    2      Mg   12  --   4.95436245E+01  1.03238408E+01  2.28972953E-02  3.98429103E-01
  3    3    3      Mg   12  --   4.93812138E+01  1.02834462E+01 -3.73599327E-02  3.98818136E-01
  4    4    4      Mg   12  --   4.95518292E+01  1.02326739E+01  2.02950891E-01  3.98804818E-01
  5    5    5      Al   13  --   6.01813267E+01  1.18468338E+01 -8.00133652E-01  1.03846630E+00
  6    6    6      Al   13  --   6.02379252E+01  1.09688223E+01 -1.17019772E+00  1.03899130E+00
  7    7    7      Al   13  --   6.05380542E+01  1.14075472E+01 -4.09039861E-01  1.04134266E+00
  8    8    8      Al   13  --   6.04167229E+01  1.09483069E+01  1.97480273E-02  1.04055634E+00
  9    9    9      At   85  --   3.68040325E+02  7.99944811E+01  6.98964545E-02  1.76374960E+01
  10   10   10     At   85  --   3.87637890E+02  8.24131483E+01  3.06870951E-01  1.76519036E+01
  11   11   11     At   85  --   3.56169263E+02  8.08202329E+01 -1.77530772E-02  1.78038432E+01
  12   12   12     At   85  --   3.56129309E+02  7.92337298E+01 -4.70822139E-01  1.78029188E+01
  13   13   13     At   85  --   3.86631928E+02  8.14717965E+01 -9.82570599E-01  1.76518711E+01
  14   14   14     At   85  --   3.56902882E+02  9.61027765E+01 -2.61671339E+00  1.78029535E+01
  15   15   15     At   85  --   3.68345632E+02  8.59112980E+01 -2.98132144E-01  1.76372489E+01
  16   16   16     At   85  --   3.61836163E+02  9.13405138E+01  1.08180624E+00  1.76680009E+01
  17   17   17     At   85  --   3.86858045E+02  7.90075894E+01 -7.67904950E-01  1.76516971E+01
  18   18   18     At   85  --   3.57410751E+02  8.23927707E+01  1.12056341E+00  1.78037992E+01
  19   19   19     At   85  --   3.68244303E+02  7.89077591E+01  1.41729452E+00  1.76372646E+01
  20   20   20     At   85  --   3.61401087E+02  8.05123851E+01 -1.89839256E-01  1.76672469E+01
  21   21   21     At   85  --   3.62357371E+02  7.85818941E+01  2.92631160E-02  1.78013979E+01
  22   22   22     At   85  --   3.61859232E+02  7.88768892E+01  3.63654822E-01  1.78008421E+01
  23   23   23     At   85  --   3.60257560E+02  8.18448802E+01  8.76058071E-01  1.76669585E+01
  24   24   24     At   85  --   3.62564504E+02  8.59523785E+01 -1.36150742E+00  1.78007218E+01
  25   25   25     At   85  --   3.68353030E+02  7.88615120E+01  6.14191060E-01  1.76375759E+01
  26   26   26     At   85  --   3.88096577E+02  7.92132747E+01  5.38360605E-01  1.76520746E+01
  27   27   27     At   85  --   3.61300510E+02  8.84464322E+01  1.50634725E+00  1.76682625E+01
  28   28   28     At   85  --   3.62741518E+02  8.00023528E+01  9.69123409E-01  1.78014376E+01
------------------------------------------------------------------------------------------------
  Sum                            7.78235762E+03  1.73626169E+03  3.18844950E-12  3.60000000E+02
```

critic2 took 13.5 s, reading the grids included, with 16 threads (AMD EPYC).

Then they were found with those settings in the hybrid HSE06.

```
       N       E                     dE             d eps       ncg     rms          rms(c)
DAV:   1    -0.815103710414E+02   -0.81510E+02   -0.57614E+00  2360   0.104E+01    0.101E+01
DAV:   2    -0.815490605955E+02   -0.38690E-01   -0.26324E-01  3016   0.324E+00    0.985E+00
DAV:   3    -0.815453586830E+02    0.37019E-02   -0.16313E-02  2040   0.827E-01    0.858E+00
DAV:   4    -0.815426363434E+02    0.27223E-02   -0.24420E-03  1376   0.360E-01    0.666E+00
DAV:   5    -0.815414231954E+02    0.12131E-02   -0.26499E-03  1304   0.203E-01    0.504E+00
DAV:   6    -0.815409337825E+02    0.48941E-03   -0.63037E-04  1024   0.197E-01    0.380E+00
DAV:   7    -0.815407212966E+02    0.21249E-03   -0.69614E-04   960   0.202E-01    0.286E+00
DAV:   8    -0.815406676233E+02    0.53673E-04   -0.62017E-04   912   0.181E-01    0.214E+00
DAV:   9    -0.815406842058E+02   -0.16582E-04   -0.54994E-04   896   0.178E-01    0.161E+00
DAV:  10    -0.815407273050E+02   -0.43099E-04   -0.46526E-04   896   0.160E-01    0.120E+00
DAV:  11    -0.815407768061E+02   -0.49501E-04   -0.39283E-04   896   0.141E-01    0.905E-01
DAV:  12    -0.815408198497E+02   -0.43044E-04   -0.29599E-04   872   0.131E-01    0.673E-01
DAV:  13    -0.815408553500E+02   -0.35500E-04   -0.23848E-04   872   0.103E-01    0.506E-01
DAV:  14    -0.815408808526E+02   -0.25503E-04   -0.16854E-04   848   0.103E-01
   1 F= -.81540881E+02 E0= -.81540881E+02  d E =-.194138E-26
```

```
* Integrated atomic properties
# Integrable properties 1 to 4
# Id   cp   ncp   Name  Z   mult     Volume            Pop             Lap          electrons
  1    1    1      Mg   12  --   5.02316531E+01  1.03822391E+01 -4.30014793E-02  4.18077419E-01
  2    2    2      Mg   12  --   5.04103420E+01  1.03439758E+01 -2.01976180E-02  4.17455499E-01
  3    3    3      Mg   12  --   5.02424918E+01  1.03035520E+01 -5.15344718E-02  4.17814393E-01
  4    4    4      Mg   12  --   5.04212492E+01  1.02528135E+01  1.61279753E-01  4.17840420E-01
  5    5    5      Al   13  --   6.10637281E+01  1.18648871E+01 -8.26913128E-01  1.05632339E+00
  6    6    6      Al   13  --   6.11260492E+01  1.09869806E+01 -1.14495412E+00  1.05697809E+00
  7    7    7      Al   13  --   6.14263195E+01  1.14257008E+01 -4.32588656E-01  1.05931442E+00
  8    8    8      Al   13  --   6.13061824E+01  1.09665231E+01  1.92683506E-02  1.05860220E+00
  9    9    9      At   85  --   3.67626990E+02  7.99864528E+01  1.18403597E-01  1.76299471E+01
  10   10   10     At   85  --   3.87419591E+02  8.24083395E+01  2.28512469E-01  1.76479440E+01
  11   11   11     At   85  --   3.55674292E+02  8.08101928E+01  8.12554220E-02  1.77932008E+01
  12   12   12     At   85  --   3.55632906E+02  7.92236669E+01 -3.54979219E-01  1.77922708E+01
  13   13   13     At   85  --   3.86409183E+02  8.14670808E+01 -1.03647786E+00  1.76478618E+01
  14   14   14     At   85  --   3.56406386E+02  9.60923437E+01 -2.39459814E+00  1.77922896E+01
  15   15   15     At   85  --   3.67926168E+02  8.59029696E+01 -2.85645833E-01  1.76295464E+01
  16   16   16     At   85  --   3.61682947E+02  9.13351700E+01  9.87506507E-01  1.76634154E+01
  17   17   17     At   85  --   3.86646177E+02  7.90029459E+01 -7.53317089E-01  1.76477680E+01
  18   18   18     At   85  --   3.56916732E+02  8.23826808E+01  1.15152471E+00  1.77931417E+01
  19   19   19     At   85  --   3.67837008E+02  7.88996456E+01  1.42658489E+00  1.76296995E+01
  20   20   20     At   85  --   3.61232109E+02  8.05070220E+01 -2.36164975E-01  1.76624706E+01
  21   21   21     At   85  --   3.61888682E+02  7.85721984E+01  2.38759425E-02  1.77913006E+01
  22   22   22     At   85  --   3.61391783E+02  7.88672750E+01  3.70582953E-01  1.77907275E+01
  23   23   23     At   85  --   3.60089277E+02  8.18395715E+01  7.97812685E-01  1.76622209E+01
  24   24   24     At   85  --   3.62096126E+02  8.59426903E+01 -1.26391050E+00  1.77906330E+01
  25   25   25     At   85  --   3.67944378E+02  7.88532854E+01  5.72536787E-01  1.76299460E+01
  26   26   26     At   85  --   3.87885688E+02  7.92085593E+01  5.34159819E-01  1.76481706E+01
  27   27   27     At   85  --   3.61148579E+02  8.84411348E+01  1.40474217E+00  1.76636795E+01
  28   28   28     At   85  --   3.62274597E+02  7.99927899E+01  9.66237047E-01  1.77913603E+01
------------------------------------------------------------------------------------------------
  Sum                            7.78235762E+03  1.73626269E+03  8.62421246E-12  3.60000000E+02
```

The error bar is the root of the sum of the squares of the two changes in each element's mean. It covers the settings and the choice between these two functionals, and not the choice of how to divide space.

| Element | First run (e) | Lighter settings (e) | HSE06 (e) | ± |
| --- | --- | --- | --- | --- |
| Mg | +1.602 | +1.601 | +1.582 | 0.019 |
| Al | +1.960 | +1.960 | +1.942 | 0.018 |
| At | -0.712 | -0.712 | -0.705 | 0.007 |

Hirshfeld's rule divides space otherwise. It shares the density at each point among the atoms in proportion to their free, neutral densities, and usually gives smaller charges. Here it was applied to the smooth valence density of the first run.

```
* Integrated atomic properties
# Integrable properties 1 to 4
# Id   cp   ncp   Name  Z   mult     Volume            Pop             Lap          electrons
  1    1    1      Mg   12  --   1.59591440E+02  1.17088196E+01  1.60167960E+00  1.80806703E+00
  2    2    2      Mg   12  --   1.60133416E+02  1.17091078E+01  1.60200320E+00  1.80461433E+00
  3    3    3      Mg   12  --   1.59586986E+02  1.18949236E+01  1.60387364E+00  1.80715882E+00
  4    4    4      Mg   12  --   1.60173977E+02  1.17201174E+01  1.60187892E+00  1.80545892E+00
  5    5    5      Al   13  --   1.88869980E+02  1.26727978E+01  1.74837296E+00  2.85527138E+00
  6    6    6      Al   13  --   1.88876792E+02  1.27487023E+01  1.74859884E+00  2.85508462E+00
  7    7    7      Al   13  --   1.89067424E+02  1.27033310E+01  1.74904924E+00  2.85564744E+00
  8    8    8      Al   13  --   1.88721706E+02  1.30131480E+01  1.75247670E+00  2.85601497E+00
  9    9    9      At   85  --   3.28379491E+02  8.65947945E+01 -5.06913980E-01  1.70769463E+01
  10   10   10     At   85  --   3.43580738E+02  8.14337085E+01 -5.19258873E-01  1.71054818E+01
  11   11   11     At   85  --   3.01483676E+02  8.32162259E+01 -8.06809538E-01  1.70985456E+01
  12   12   12     At   85  --   3.01512857E+02  8.02198934E+01 -8.06918985E-01  1.70965195E+01
  13   13   13     At   85  --   3.42670868E+02  7.89513627E+01 -5.19031851E-01  1.71051972E+01
  14   14   14     At   85  --   3.02289231E+02  7.84360787E+01 -8.05860731E-01  1.70965748E+01
  15   15   15     At   85  --   3.28662082E+02  8.23954404E+01 -5.06795100E-01  1.70771583E+01
  16   16   16     At   85  --   3.16973202E+02  8.31838339E+01 -7.16032130E-01  1.69599919E+01
  17   17   17     At   85  --   3.42677345E+02  8.48209625E+01 -5.20589169E-01  1.71044252E+01
  18   18   18     At   85  --   3.02656309E+02  8.26208045E+01 -8.06872477E-01  1.70980431E+01
  19   19   19     At   85  --   3.28636142E+02  8.19560547E+01 -5.06590349E-01  1.70772490E+01
  20   20   20     At   85  --   3.16919771E+02  7.91485234E+01 -7.15983662E-01  1.69590498E+01
  21   21   21     At   85  --   3.06400278E+02  8.13370068E+01 -8.00174207E-01  1.71001579E+01
  22   22   22     At   85  --   3.06111902E+02  1.26110662E+02 -8.06659711E-01  1.70973849E+01
  23   23   23     At   85  --   3.15852775E+02  8.16558872E+01 -7.16620182E-01  1.69589786E+01
  24   24   24     At   85  --   3.06682505E+02  9.32614965E+01 -8.02613715E-01  1.70978603E+01
  25   25   25     At   85  --   3.28791792E+02  7.93363455E+01 -5.06949279E-01  1.70772311E+01
  26   26   26     At   85  --   3.43764570E+02  8.08601968E+01 -5.19381972E-01  1.71057261E+01
  27   27   27     At   85  --   3.16425324E+02  8.29803217E+01 -7.17153550E-01  1.69606536E+01
  28   28   28     At   85  --   3.06865037E+02  7.98206470E+01 -8.00723638E-01  1.70995093E+01
------------------------------------------------------------------------------------------------
  Sum                            7.78235762E+03  1.78651119E+03 -5.01829711E-09  3.60000002E+02
```

critic2 took 28.5 s, reading the grids included, with 16 threads (AMD EPYC).

| Element | Valence | Mean N | Hirshfeld charge (e) | Bader charge (e) |
| --- | --- | --- | --- | --- |
| Mg | 2 | 1.806 | +0.194 | +1.602 |
| Al | 3 | 2.855 | +0.144 | +1.960 |
| At | 17 | 17.068 | -0.068 | -0.712 |

The nominal charges are oxidation states that were assumed with the composition, and not calculated, so they need not be this structure's. Against them the mean Bader charges are Mg +1.60 for +2 (80%), Al +1.96 for +3 (65%) and At -0.71 for -1 (71%).

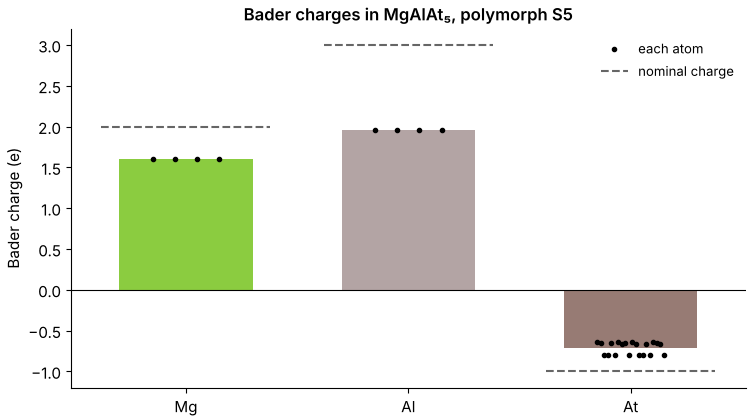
The Bader charge of each atom (dots) and each element's mean (bars), with the assumed nominal charges (dashed).

Neighbours are pairs with no third atom in the sphere that they span, and within 1.2 times either atom's nearest distance, with each distance scaled by the two covalent radii. A contact with under a fifth of the density of the densest one between the same elements is left out, as is one whose line dips twice. Along each pair's straight line the density of all electrons was interpolated, and its least value found. That lies close to the bond critical point of an unbent bond. It is low where closed shells touch, and higher where electrons are shared. Its place divides the distance into two radii.

| Pair | Distance (Å) | In the cell | Least density (e/Å³) | First radius (Å) | Second radius (Å) |
| --- | --- | --- | --- | --- | --- |
| Al1–At1 | 2.548 | 1 | 0.400 | 0.87 | 1.68 |
| Al4–At17 | 2.548 | 1 | 0.400 | 0.87 | 1.68 |
| Al2–At7 | 2.549 | 1 | 0.399 | 0.87 | 1.68 |
| Al3–At11 | 2.549 | 1 | 0.400 | 0.87 | 1.68 |
| Al4–At9 | 2.600 | 1 | 0.368 | 0.88 | 1.72 |
| Al2–At5 | 2.602 | 1 | 0.367 | 0.88 | 1.72 |
| Al3–At18 | 2.602 | 1 | 0.367 | 0.88 | 1.72 |
| Al1–At2 | 2.603 | 1 | 0.367 | 0.89 | 1.72 |
| Al1–At12 | 2.775 | 1 | 0.273 | 0.94 | 1.83 |
| Al2–At15 | 2.776 | 1 | 0.273 | 0.94 | 1.83 |
| Al3–At8 | 2.776 | 1 | 0.273 | 0.94 | 1.83 |
| Al3–At12 | 2.776 | 1 | 0.275 | 0.94 | 1.83 |
| Al4–At15 | 2.776 | 1 | 0.275 | 0.94 | 1.83 |
| Al4–At19 | 2.776 | 1 | 0.272 | 0.94 | 1.83 |
| Al1–At8 | 2.779 | 1 | 0.274 | 0.94 | 1.83 |
| Al2–At19 | 2.780 | 1 | 0.274 | 0.95 | 1.83 |
| Mg3–At20 | 3.006 | 1 | 0.134 | 1.05 | 1.95 |
| Mg4–At13 | 3.008 | 1 | 0.134 | 1.05 | 1.96 |
| Mg1–At3 | 3.010 | 1 | 0.133 | 1.05 | 1.96 |
| Mg1–At10 | 3.012 | 1 | 0.132 | 1.05 | 1.96 |
| Mg2–At14 | 3.012 | 1 | 0.133 | 1.05 | 1.96 |
| Mg2–At16 | 3.013 | 1 | 0.133 | 1.05 | 1.96 |
| Mg3–At4 | 3.018 | 1 | 0.131 | 1.06 | 1.96 |
| Mg4–At6 | 3.019 | 1 | 0.130 | 1.06 | 1.96 |
| Mg1–At6 | 3.026 | 1 | 0.129 | 1.06 | 1.97 |
| Mg1–At4 | 3.027 | 1 | 0.129 | 1.06 | 1.97 |
| Mg3–At3 | 3.031 | 1 | 0.128 | 1.06 | 1.97 |
| Mg4–At10 | 3.033 | 1 | 0.128 | 1.06 | 1.97 |
| Mg2–At6 | 3.037 | 1 | 0.126 | 1.06 | 1.97 |
| Mg2–At4 | 3.039 | 1 | 0.126 | 1.06 | 1.98 |
| Mg3–At10 | 3.042 | 1 | 0.125 | 1.06 | 1.98 |
| Mg3–At14 | 3.046 | 1 | 0.124 | 1.07 | 1.98 |
| Mg4–At3 | 3.048 | 1 | 0.124 | 1.07 | 1.98 |
| Mg3–At16 | 3.051 | 1 | 0.123 | 1.07 | 1.98 |
| Mg4–At14 | 3.052 | 1 | 0.123 | 1.07 | 1.98 |
| Mg4–At16 | 3.053 | 1 | 0.123 | 1.07 | 1.98 |
| Mg2–At20 | 3.054 | 1 | 0.122 | 1.07 | 1.99 |
| Mg2–At13 | 3.057 | 1 | 0.122 | 1.07 | 1.99 |
| Mg1–At20 | 3.058 | 1 | 0.122 | 1.04 | 2.02 |
| Mg1–At13 | 3.061 | 1 | 0.121 | 1.04 | 2.02 |

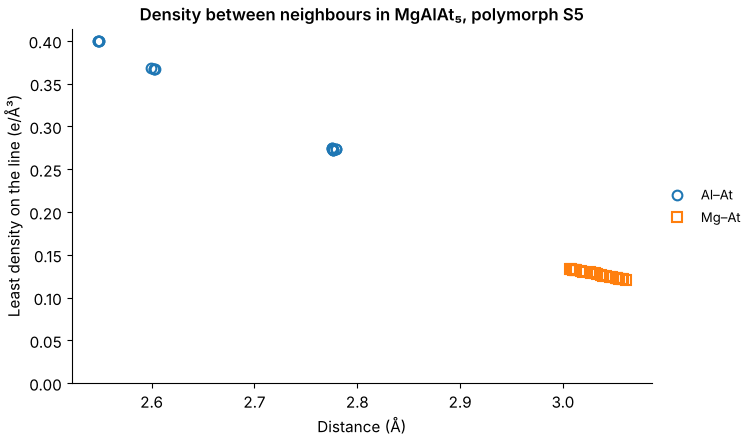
The least electron density on the straight line between each pair of neighbours, against their distance.

This is the density in e/Å³ along the densest contact of each pair of elements, against the share of the way from the first atom to the second.

| Share | Al–At, 2.55 Å | Mg–At, 3.01 Å |
| --- | --- | --- |
| 0.15 | 8.36 | 4.75 |
| 0.20 | 2.26 | 1.21 |
| 0.25 | 0.758 | 0.354 |
| 0.30 | 0.44 | 0.162 |
| 0.35 | 0.401 | 0.134 |
| 0.40 | 0.426 | 0.152 |
| 0.45 | 0.474 | 0.191 |
| 0.50 | 0.544 | 0.252 |
| 0.55 | 0.658 | 0.345 |
| 0.60 | 0.853 | 0.491 |
| 0.65 | 1.26 | 0.733 |
| 0.70 | 2.33 | 1.21 |
| 0.75 | 5.42 | 2.54 |
| 0.80 | 13.7 | 7.03 |
| 0.85 | 31.8 | 20.4 |

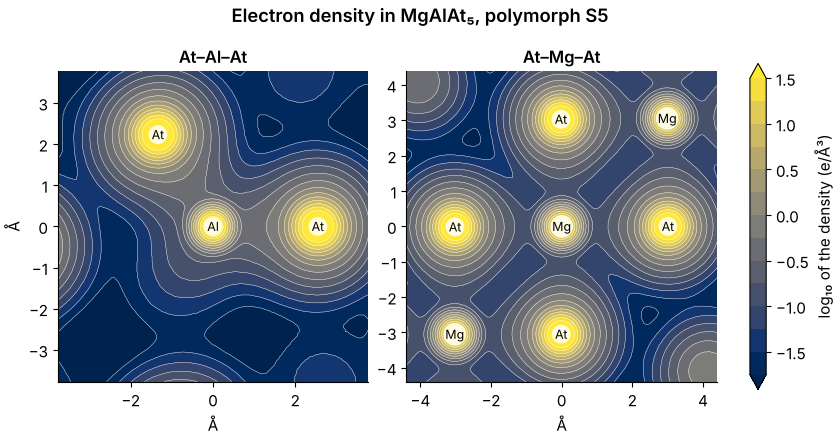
The density of all electrons in planes through At–Al–At and At–Mg–At, with contours a quarter of a decade apart. Atoms within 0.35 Å of a plane are labelled.

The electron localisation function, ELF, is near 1 where electrons pair, 0.5 in a uniform gas, and near 0 between closed shells. It was found from the smooth valence orbitals on a grid of 48×54×108 points, so it is only qualitative near a nucleus, and means nothing inside the cores. These are its values along the same lines.

| Share | Al–At | Mg–At |
| --- | --- | --- |
| 0.25 | 0.70 | 0.34 |
| 0.30 | 0.81 | 0.56 |
| 0.35 | 0.85 | 0.70 |
| 0.40 | 0.85 | 0.78 |
| 0.45 | 0.81 | 0.80 |
| 0.50 | 0.73 | 0.80 |
| 0.55 | 0.63 | 0.77 |
| 0.60 | 0.59 | 0.69 |
| 0.65 | 0.58 | 0.66 |
| 0.70 | 0.51 | 0.66 |
| 0.75 | 0.34 | 0.57 |

| Pair | Mean ELF where the density is least |
| --- | --- |
| Al–At | 0.83 |
| Mg–At | 0.68 |

Only the outer shell of Mg and Al counts in this ELF, which raises it beside those elements even where a bond is ionic. A high value there doesn't show covalent bonding.

Its maxima above 0.6 that lie over 0.45 Å from every nucleus mark bonding pairs, lone pairs, or the closed outer shell of an anion or a cation. One this close to a heavy atom can lie inside its core. In a void with almost no density the function is unreliable. Those over 0.5 Å beyond the nearest atom's covalent radius aren't listed. This is the highest beside each site.

| Nearest site | ELF | Fractional position | Distance (Å) | Next nearest | Its distance (Å) |
| --- | --- | --- | --- | --- | --- |
| Al1 | 0.85 | 0.208 0.481 0.343 | 0.99 | At2 | 1.61 |
| Al2 | 0.85 | 0.792 0.444 0.657 | 0.99 | At5 | 1.62 |
| Al3 | 0.85 | 0.708 0.037 0.343 | 0.92 | At18 | 1.69 |
| Al4 | 0.85 | 0.292 0.889 0.667 | 0.99 | At9 | 1.61 |
| At20 | 0.80 | 0.646 0.704 0.056 | 1.51 | Mg3 | 1.51 |
| Mg4 | 0.80 | 0.354 0.222 0.944 | 1.49 | At13 | 1.54 |
| Mg1 | 0.80 | 0.083 0.593 0.954 | 1.44 | At4 | 1.59 |
| Mg2 | 0.80 | 0.854 0.981 0.944 | 1.51 | At14 | 1.53 |
| At16 | 0.80 | 0.146 0.944 0.056 | 1.49 | Mg2 | 1.53 |
| At3 | 0.80 | 0.583 0.611 0.944 | 1.52 | Mg3 | 1.53 |
| At10 | 0.80 | 0.146 0.444 0.056 | 1.49 | Mg1 | 1.53 |
| At4 | 0.80 | 0.333 0.722 0.954 | 1.48 | Mg3 | 1.54 |
| At6 | 0.80 | 0.917 0.074 0.056 | 1.49 | Mg2 | 1.57 |
| Mg3 | 0.80 | 0.583 0.852 0.954 | 1.50 | At14 | 1.54 |
| At13 | 0.80 | 0.083 0.352 0.944 | 1.49 | Mg1 | 1.58 |
| At12 | 0.78 | 0.583 0.333 0.231 | 1.44 | Al3 | 3.22 |
| At8 | 0.78 | 0.062 0.222 0.231 | 1.42 | Al3 | 3.20 |
| At15 | 0.78 | 0.438 0.593 0.769 | 1.44 | At3 | 3.17 |
| At19 | 0.78 | 0.938 0.704 0.769 | 1.41 | At4 | 3.18 |
| At2 | 0.76 | 0.042 0.574 0.241 | 1.42 | Al1 | 3.16 |
| At18 | 0.76 | 0.542 0.000 0.241 | 1.46 | Al3 | 3.10 |
| At5 | 0.76 | 0.958 0.352 0.759 | 1.41 | Al2 | 3.15 |
| At9 | 0.76 | 0.438 0.944 0.769 | 1.45 | At14 | 3.18 |
| At7 | 0.75 | 0.833 0.463 0.472 | 1.43 | Al2 | 3.17 |
| At1 | 0.75 | 0.167 0.463 0.528 | 1.41 | Al1 | 3.15 |
| At17 | 0.75 | 0.312 0.981 0.472 | 1.40 | Al4 | 3.16 |
| At11 | 0.75 | 0.646 0.963 0.528 | 1.39 | Al3 | 3.15 |
| At14 | 0.74 | 0.708 0.000 0.824 | 1.42 | At19 | 3.29 |

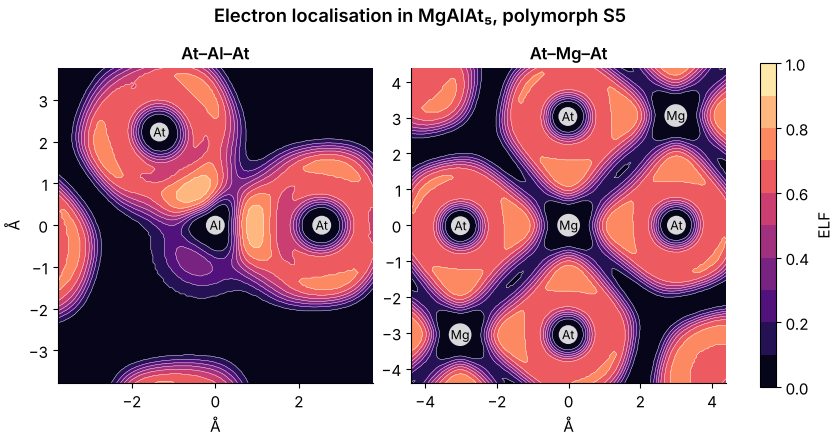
The electron localisation function of the valence electrons in planes through At–Al–At and At–Mg–At. Atoms within 0.35 Å of a plane are labelled, and values inside their cores mean nothing. Any specks or ragged edges where the density is low are numerical noise.

VASP averages an electron's electrostatic energy in the smooth density over a small sphere round each nucleus. Between atoms of one element, a lower energy tends to bind the core electrons more tightly. It isn't a core level, which also feels exchange and correlation, and the true shape of the atom's own shells inside its sphere. So calculated core levels can split by more or less. These are VASP's values in eV, with the atoms in order of atomic number.

```
 average (electrostatic) potential at core
       1 -44.4244       2 -44.4610       3 -44.4372       4 -44.4490       5 -82.8772
       6 -82.8810       7 -82.8747       8 -82.8732       9 -84.5023      10 -84.8019
      11 -85.0684      12 -85.0843      13 -84.8033      14 -85.0812      15 -84.5021
      16 -85.6974      17 -84.8065      18 -85.0709      19 -84.4994      20 -85.7008
      21 -85.0674      22 -85.0848      23 -85.7051      24 -85.0836      25 -84.5000
      26 -84.8032      27 -85.6971      28 -85.0690
```

| Site | Energy at the core (eV) | Below the element's mean (eV) | Madelung potential of the Bader charges (V) | Of the nominal charges (V) |
| --- | --- | --- | --- | --- |
| Mg1 | -44.424 | -0.02 | -9.31 | -11.92 |
| Mg2 | -44.461 | +0.02 | -9.55 | -12.30 |
| Mg3 | -44.437 | -0.01 | -9.43 | -12.12 |
| Mg4 | -44.449 | +0.01 | -9.42 | -12.10 |
| Al1 | -82.877 | 0.00 | -12.63 | -18.99 |
| Al2 | -82.881 | 0.00 | -12.63 | -18.99 |
| Al3 | -82.875 | 0.00 | -12.62 | -19.00 |
| Al4 | -82.873 | 0.00 | -12.63 | -19.01 |
| At1 | -84.502 | -0.53 | +5.96 | +9.45 |
| At2 | -84.802 | -0.23 | +3.72 | +6.09 |
| At3 | -85.068 | +0.04 | +7.62 | +9.23 |
| At4 | -85.084 | +0.05 | +7.59 | +9.18 |
| At5 | -84.803 | -0.23 | +3.71 | +6.08 |
| At6 | -85.081 | +0.05 | +7.59 | +9.18 |
| At7 | -84.502 | -0.53 | +5.96 | +9.45 |
| At8 | -85.697 | +0.67 | +6.50 | +10.25 |
| At9 | -84.806 | -0.22 | +3.72 | +6.10 |
| At10 | -85.071 | +0.04 | +7.62 | +9.23 |
| At11 | -84.499 | -0.53 | +5.95 | +9.45 |
| At12 | -85.701 | +0.67 | +6.52 | +10.28 |
| At13 | -85.067 | +0.04 | +6.99 | +8.30 |
| At14 | -85.085 | +0.05 | +7.00 | +8.30 |
| At15 | -85.705 | +0.67 | +6.51 | +10.27 |
| At16 | -85.084 | +0.05 | +6.97 | +8.27 |
| At17 | -84.500 | -0.53 | +5.95 | +9.45 |
| At18 | -84.803 | -0.23 | +3.71 | +6.08 |
| At19 | -85.697 | +0.67 | +6.50 | +10.25 |
| At20 | -85.069 | +0.04 | +7.00 | +8.31 |

The Madelung potentials are Ewald sums over point charges at the other nuclei. A higher one binds electrons more tightly, but it leaves out the atom's own charge and the shapes of its neighbours, so it need not follow small shifts. Their energy, E = ½ Σ qV, is -4.44 eV per atom with the Bader charges and -8.89 with the nominal ones.
